# The search for the structures of La2Cr5O18

The nominal charges in La2Cr5O18 are La +3, Cr +6 and O -2. A search relaxed 35029 starts, in cells of up to 50 atoms, and found 4127 distinct states, numbered from the lowest. These energies come from a learned interatomic potential, not from DFT, and are for static structures at zero pressure. They are in meV per atom above the lowest state. A structure is given by its space group, its conventional cell in Å and degrees, and one atom of each site, with its Wyckoff position and fractional coordinates. Wave vectors and meshes refer to the primitive cell that was calculated, which isn't always the one printed. An atom's neighbours are those within 1.2 times the distance of its nearest, with each distance scaled by the two atoms' covalent radii, and any within the sum of those radii.

## The course of the search

Of the states, 7 lie within 5 meV/atom of the lowest, 23 within 10, 342 within 25, 1140 within 50 and 2961 within 100. After the first search, 3 more lineages each began from starts of their own, and then all were merged. Before the merger the first search ended at +6.7 meV/atom, and the others at +10.6, +17.0 and +11.6. No start reached the lowest state directly: it came from changing or reordering another, so a lower state may well exist. Within 50 meV/atom of it, starts reached 1140 states, 736 of them only once and 80 twice. By the Chao1 estimate about 3339 more in that range were missed.

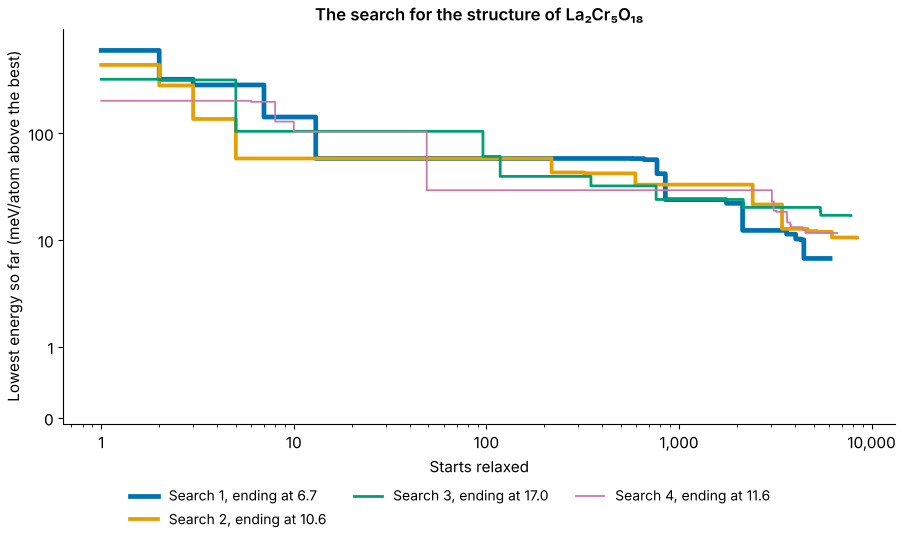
The lowest energy against the number of starts in 4 independent searches, which ended at 6.7, 10.6, 17.0 and 11.6 meV/atom above the lowest state. They were then merged, and 5,940 more starts, not shown, lowered it by 6.7 meV/atom. The energy axis is linear up to 1 meV/atom and logarithmic above.

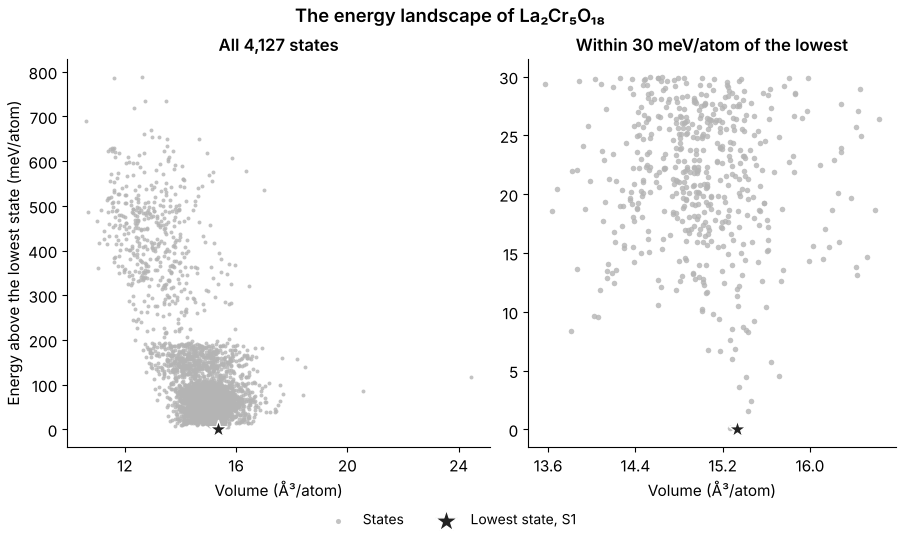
The energy and volume of the 4,127 states that the search relaxed fully, of which 507 lie within 30 meV/atom of the lowest. The lowest, S1, has space group Cc and 15.33 Å³/atom. Only the lower starts were followed to the end, so high states are under-counted.

## The low-lying structures

S1, with 50 atoms in the cell that was calculated:
Cc; a 13.045, b 12.459, c 10.371, α 90.0, β 114.6, γ 90.0
La 4a 0.118 0.304 0.695
La 4a 0.117 0.691 0.714
Cr 4a 0.787 0.366 0.550
Cr 4a 0.950 0.133 0.868
Cr 4a 0.788 0.621 0.552
Cr 4a 0.949 0.874 0.863
Cr 4a 0.172 0.499 0.953
O 4a 0.922 0.621 0.656
O 4a 0.316 0.363 0.268
O 4a 0.112 0.397 0.996
O 4a 0.715 0.650 0.641
O 4a 0.717 0.339 0.643
O 4a 0.317 0.633 0.257
O 4a 0.025 0.842 0.778
O 4a 0.304 0.492 0.037
O 4a 0.762 0.707 0.426
O 4a 0.975 0.209 0.492
O 4a 0.756 0.279 0.424
O 4a 0.979 0.788 0.502
O 4a 0.126 0.621 0.975
O 4a 0.749 0.494 0.473
O 4a 0.921 0.367 0.650
O 4a 0.022 0.166 0.780
O 4a 0.488 0.498 0.435
O 4a 0.140 0.493 0.776
La has 8 or 9 O at 2.46–2.80 Å; Cr has 4 O at 1.59–1.76 Å.
Volume 15.33 Å³/atom. Energy 0.0 meV/atom.
By those neighbours, the La polyhedra share corners with one another and form chains; the Cr polyhedra share corners with one another and form isolated groups. All the bonds between cations and anions together form a three-dimensional network.

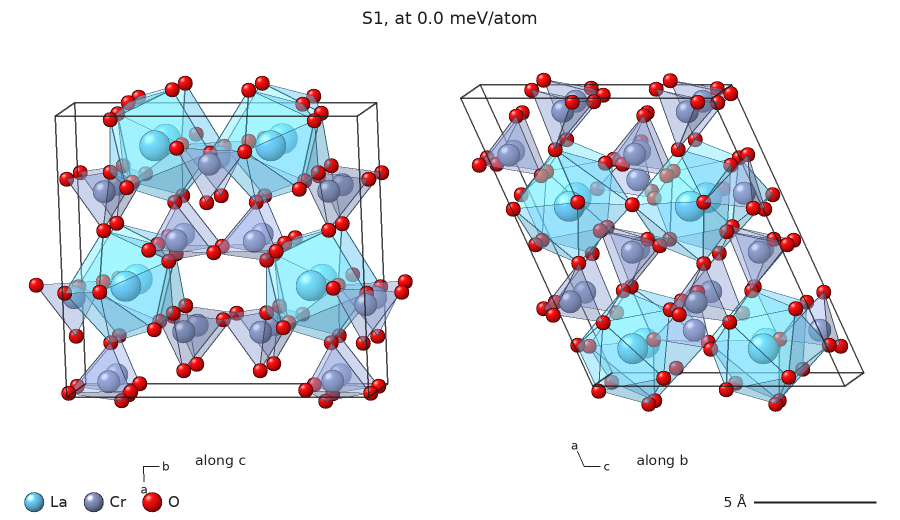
S1, at 0.0 meV/atom, seen along c (left) and along b (right), with its conventional cell outlined. Polyhedra are drawn round La and Cr.

S2, with 25 atoms in the cell that was calculated:
Cm; a 12.843, b 12.478, c 5.156, α 90.0, β 112.4, γ 90.0
La 4b 0.118 0.693 0.825
Cr 4b 0.788 0.628 0.473
Cr 4b 0.949 0.870 0.166
Cr 2a 0.172 0.500 0.442
O 4b 0.922 0.373 0.533
O 4b 0.317 0.636 0.111
O 4b 0.119 0.613 0.272
O 4b 0.716 0.345 0.146
O 4b 0.025 0.162 0.488
O 2a 0.305 0.500 0.535
O 4b 0.760 0.286 0.669
O 4b 0.977 0.790 0.956
O 2a 0.750 0.500 0.555
O 2a 0.487 0.500 0.103
O 2a 0.142 0.500 0.737
La has 8 O at 2.47–2.54 Å; Cr has 4 O at 1.59–1.76 Å.
Volume 15.27 Å³/atom. Energy +0.1 meV/atom.
By those neighbours, the La polyhedra share corners with one another and form isolated groups; the Cr polyhedra share corners with one another and form isolated groups. All the bonds between cations and anions together form a three-dimensional network.

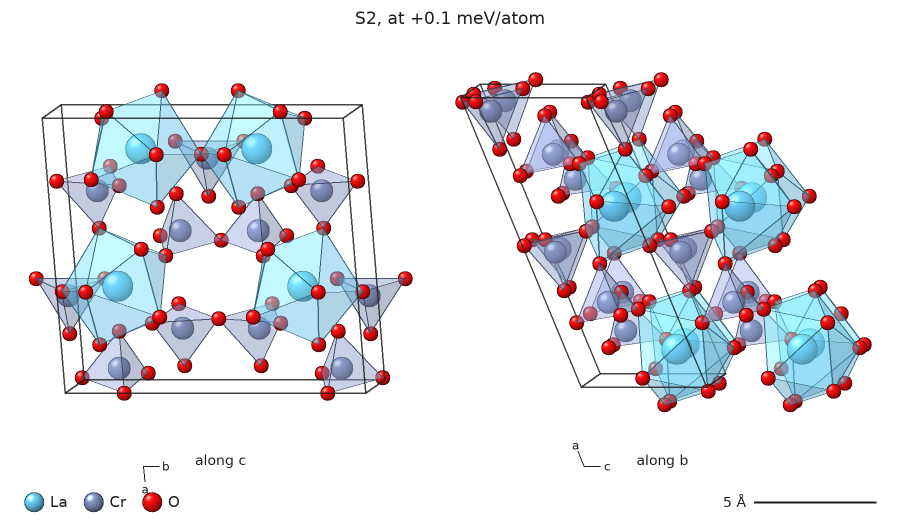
S2, at +0.1 meV/atom, seen along c (left) and along b (right), with its conventional cell outlined. Polyhedra are drawn round La and Cr.

S3, with 50 atoms in the cell that was calculated:
P1; a 8.997, b 9.035, c 10.784, α 69.0, β 70.7, γ 85.5
La 0.720 0.184 0.126
La 0.124 0.793 0.590
La 0.780 0.111 0.686
La 0.165 0.710 0.163
Cr 0.515 0.749 0.281
Cr 0.381 0.139 0.973
Cr 0.751 0.454 0.337
Cr 0.187 0.385 0.519
Cr 0.994 0.985 0.887
Cr 0.456 0.783 0.759
Cr 0.404 0.175 0.391
Cr 0.709 0.516 0.773
Cr 0.134 0.433 0.958
Cr 0.900 0.907 0.394
O 0.901 0.563 0.310
O 0.985 0.322 0.988
O 0.834 0.097 0.912
O 0.582 0.563 0.364
O 0.441 0.734 0.167
O 0.249 0.067 0.427
O 0.175 0.506 0.602
O 0.906 0.049 0.246
O 0.772 0.405 0.203
O 0.560 0.074 0.391
O 0.379 0.788 0.404
O 0.144 0.594 0.825
O 0.060 0.794 0.372
O 0.728 0.294 0.476
O 0.654 0.887 0.202
O 0.485 0.135 0.071
O 0.306 0.328 0.920
O 0.989 0.836 0.031
O 0.856 0.645 0.704
O 0.034 0.264 0.590
O 0.745 0.799 0.453
O 0.534 0.604 0.746
O 0.349 0.852 0.658
O 0.244 0.999 0.063
O 0.122 0.478 0.094
O 0.151 0.091 0.830
O 0.744 0.382 0.702
O 0.498 0.112 0.833
O 0.353 0.754 0.922
O 0.201 0.483 0.357
O 0.980 0.924 0.759
O 0.680 0.434 0.940
O 0.606 0.903 0.709
O 0.450 0.304 0.233
O 0.358 0.275 0.514
O 0.914 0.976 0.517
La has 8 or 9 O at 2.42–2.65 Å; Cr has 4 O at 1.58–1.78 Å.
Volume 15.43 Å³/atom. Energy +1.6 meV/atom.
By those neighbours, the La polyhedra share corners and edges with one another and form isolated groups; the Cr polyhedra share corners with one another and form isolated groups. All the bonds between cations and anions together form a three-dimensional network.

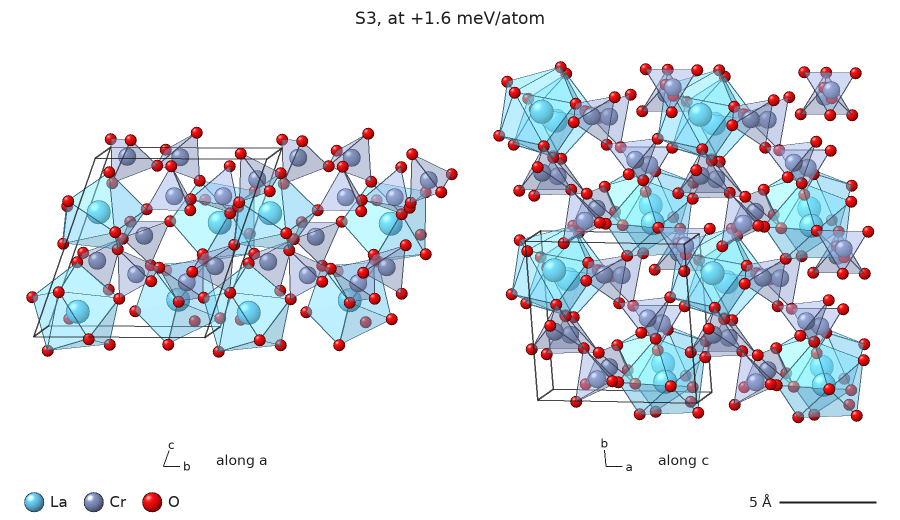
S3, at +1.6 meV/atom, seen along a (left) and along c (right), with its conventional cell outlined. Polyhedra are drawn round La and Cr.

S4, with 50 atoms in the cell that was calculated:
P1; a 8.971, b 8.976, c 10.526, α 73.3, β 72.3, γ 87.3
La 0.305 0.700 0.988
La 0.686 0.312 0.020
La 0.311 0.690 0.527
La 0.698 0.303 0.481
Cr 0.699 0.971 0.837
Cr 0.296 0.033 0.182
Cr 0.949 0.709 0.856
Cr 0.045 0.298 0.144
Cr 0.440 0.446 0.259
Cr 0.720 0.946 0.338
Cr 0.286 0.056 0.674
Cr 0.980 0.688 0.346
Cr 0.025 0.309 0.662
Cr 0.550 0.547 0.712
O 0.811 0.579 0.956
O 0.165 0.440 0.576
O 0.418 0.599 0.319
O 0.046 0.752 0.950
O 0.730 0.072 0.932
O 0.421 0.187 0.570
O 0.948 0.253 0.051
O 0.290 0.331 0.337
O 0.067 0.644 0.737
O 0.338 0.959 0.807
O 0.653 0.084 0.705
O 0.899 0.364 0.785
O 0.604 0.351 0.274
O 0.872 0.878 0.773
O 0.565 0.834 0.930
O 0.273 0.919 0.094
O 0.110 0.141 0.741
O 0.466 0.499 0.086
O 0.845 0.553 0.435
O 0.181 0.429 0.043
O 0.529 0.498 0.574
O 0.067 0.728 0.447
O 0.758 0.054 0.426
O 0.433 0.164 0.088
O 0.938 0.268 0.560
O 0.558 0.391 0.835
O 0.106 0.632 0.223
O 0.336 0.933 0.321
O 0.669 0.054 0.208
O 0.926 0.362 0.263
O 0.388 0.649 0.759
O 0.890 0.853 0.269
O 0.580 0.820 0.438
O 0.254 0.937 0.593
O 0.121 0.128 0.230
O 0.703 0.654 0.672
La has 8 or 9 O at 2.45–2.67 Å; Cr has 4 O at 1.59–1.76 Å.
Volume 15.46 Å³/atom. Energy +2.4 meV/atom.
By those neighbours, the La polyhedra share corners with one another and form chains; the Cr polyhedra share corners with one another and form isolated groups. All the bonds between cations and anions together form a three-dimensional network.

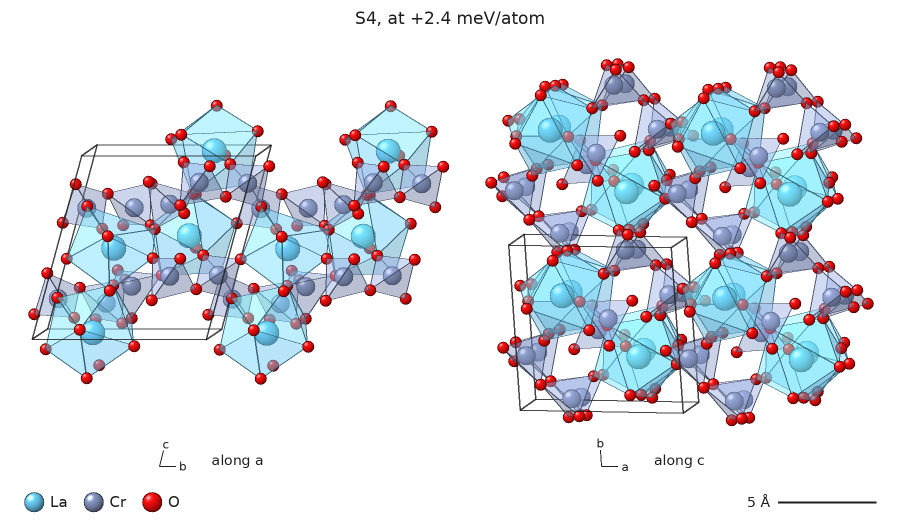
S4, at +2.4 meV/atom, seen along a (left) and along c (right), with its conventional cell outlined. Polyhedra are drawn round La and Cr.

S5, with 50 atoms in the cell that was calculated:
P1; a 8.969, b 9.041, c 10.659, α 71.9, β 69.3, γ 86.1
La 0.761 0.096 0.097
La 0.179 0.722 0.610
La 0.704 0.174 0.651
La 0.086 0.760 0.176
Cr 0.503 0.699 0.246
Cr 0.363 0.166 0.017
Cr 0.703 0.481 0.384
Cr 0.137 0.377 0.471
Cr 0.001 0.012 0.829
Cr 0.456 0.764 0.812
Cr 0.427 0.135 0.446
Cr 0.739 0.502 0.816
Cr 0.108 0.423 0.001
Cr 0.972 0.978 0.382
O 0.816 0.634 0.342
O 0.985 0.281 0.035
O 0.826 0.103 0.843
O 0.598 0.520 0.264
O 0.369 0.702 0.176
O 0.312 0.989 0.475
O 0.143 0.472 0.576
O 0.086 0.129 0.322
O 0.579 0.440 0.545
O 0.592 0.146 0.313
O 0.421 0.716 0.402
O 0.172 0.517 0.833
O 0.081 0.816 0.406
O 0.804 0.326 0.381
O 0.638 0.838 0.148
O 0.476 0.115 0.112
O 0.271 0.337 0.046
O 0.975 0.921 0.000
O 0.888 0.624 0.762
O 0.999 0.240 0.553
O 0.903 0.964 0.256
O 0.554 0.591 0.851
O 0.417 0.779 0.670
O 0.234 0.025 0.062
O 0.027 0.539 0.093
O 0.146 0.136 0.766
O 0.763 0.419 0.696
O 0.470 0.206 0.852
O 0.289 0.754 0.940
O 0.103 0.496 0.337
O 0.031 0.894 0.734
O 0.729 0.370 0.963
O 0.568 0.909 0.790
O 0.472 0.123 0.583
O 0.326 0.306 0.405
O 0.828 0.983 0.527
La has 8 or 9 O at 2.38–2.67 Å; Cr has 4 O at 1.58–1.78 Å.
Volume 15.35 Å³/atom. Energy +3.6 meV/atom.
By those neighbours, the La polyhedra share corners and edges with one another and form isolated groups; the Cr polyhedra share corners with one another and form isolated groups. All the bonds between cations and anions together form a three-dimensional network.

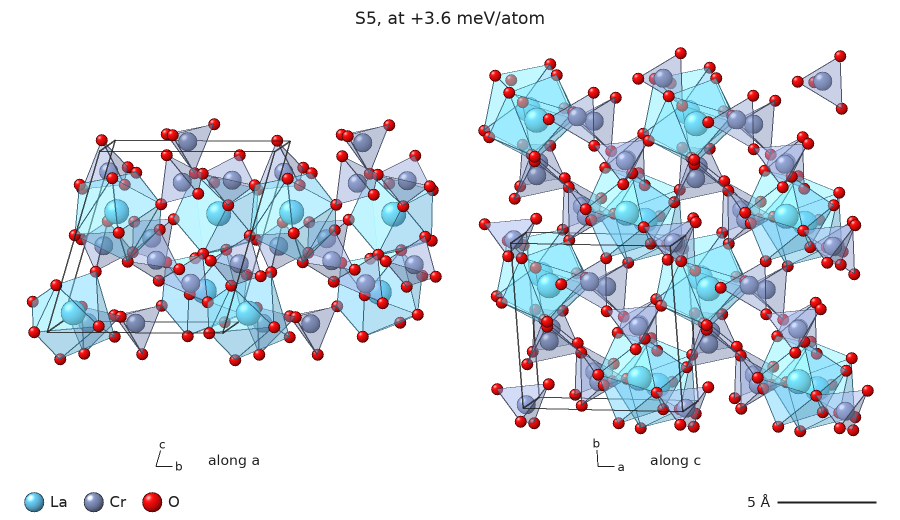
S5, at +3.6 meV/atom, seen along a (left) and along c (right), with its conventional cell outlined. Polyhedra are drawn round La and Cr.

S6, with 50 atoms in the cell that was calculated:
P1; a 8.827, b 9.005, c 10.637, α 71.7, β 73.9, γ 87.3
La 0.323 0.676 0.026
La 0.679 0.327 0.973
La 0.288 0.710 0.475
La 0.714 0.292 0.523
Cr 0.030 0.301 0.173
Cr 0.973 0.701 0.825
Cr 0.289 0.045 0.130
Cr 0.714 0.958 0.869
Cr 0.580 0.566 0.707
Cr 0.070 0.282 0.683
Cr 0.932 0.721 0.315
Cr 0.320 0.015 0.669
Cr 0.683 0.988 0.330
Cr 0.422 0.437 0.292
O 0.416 0.187 0.030
O 0.542 0.858 0.425
O 0.449 0.568 0.623
O 0.254 0.941 0.039
O 0.899 0.302 0.092
O 0.807 0.578 0.416
O 0.748 0.061 0.959
O 0.692 0.719 0.639
O 0.355 0.933 0.253
O 0.041 0.672 0.186
O 0.950 0.336 0.317
O 0.623 0.120 0.214
O 0.685 0.402 0.717
O 0.111 0.115 0.207
O 0.175 0.426 0.078
O 0.104 0.700 0.905
O 0.835 0.890 0.246
O 0.497 0.547 0.873
O 0.460 0.145 0.573
O 0.586 0.816 0.968
O 0.316 0.601 0.282
O 0.257 0.935 0.574
O 0.960 0.241 0.597
O 0.828 0.577 0.920
O 0.746 0.067 0.425
O 0.551 0.436 0.378
O 0.380 0.883 0.785
O 0.052 0.667 0.681
O 0.961 0.331 0.811
O 0.648 0.070 0.746
O 0.507 0.456 0.126
O 0.167 0.113 0.752
O 0.196 0.424 0.582
O 0.042 0.762 0.400
O 0.891 0.887 0.791
O 0.310 0.283 0.360
La has 8 or 9 O at 2.43–2.65 Å; Cr has 4 O at 1.59–1.76 Å.
Volume 15.41 Å³/atom. Energy +4.5 meV/atom.
By those neighbours, the La polyhedra share corners and edges with one another and form isolated groups; the Cr polyhedra share corners with one another and form isolated groups. All the bonds between cations and anions together form a three-dimensional network.

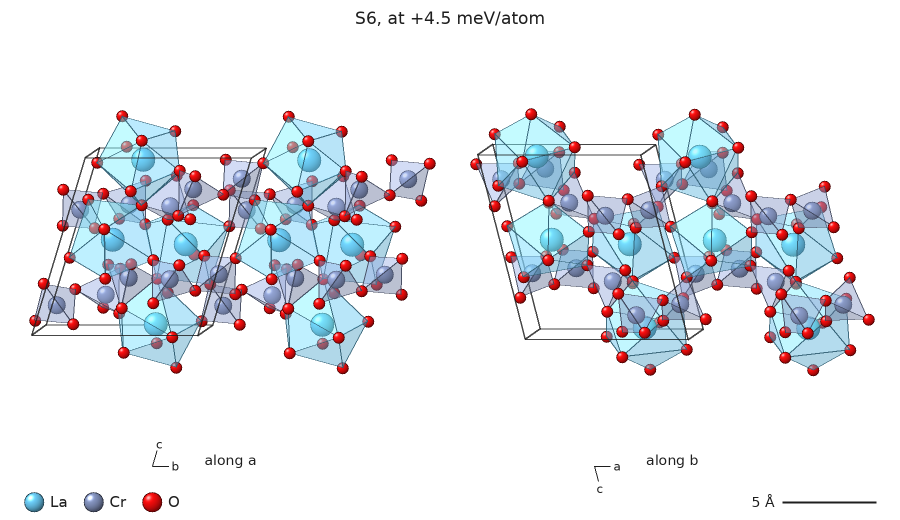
S6, at +4.5 meV/atom, seen along a (left) and along b (right), with its conventional cell outlined. Polyhedra are drawn round La and Cr.

S7, with 50 atoms in the cell that was calculated:
P-1; a 8.984, b 9.019, c 10.693, α 71.0, β 73.7, γ 86.8
La 2i 0.281 0.738 0.978
La 2i 0.679 0.341 0.465
Cr 2i 0.063 0.304 0.169
Cr 2i 0.319 0.021 0.181
Cr 2i 0.724 0.939 0.372
Cr 2i 0.538 0.542 0.747
Cr 2i 0.018 0.295 0.667
O 2i 0.462 0.137 0.158
O 2i 0.374 0.645 0.771
O 2i 0.148 0.121 0.216
O 2i 0.970 0.299 0.060
O 2i 0.838 0.590 0.353
O 2i 0.685 0.067 0.451
O 2i 0.454 0.600 0.113
O 2i 0.336 0.975 0.044
O 2i 0.072 0.776 0.170
O 2i 0.941 0.317 0.308
O 2i 0.685 0.136 0.690
O 2i 0.185 0.453 0.096
O 2i 0.413 0.196 0.568
O 2i 0.314 0.344 0.308
O 2i 0.100 0.145 0.602
O 2i 0.897 0.380 0.583
O 2i 0.752 0.022 0.207
O 2i 0.526 0.476 0.619
La has 8 or 9 O at 2.43–2.70 Å; Cr has 4 O at 1.59–1.77 Å.
Volume 15.72 Å³/atom. Energy +4.6 meV/atom.
By those neighbours, the La polyhedra share corners and edges with one another and form isolated groups; the Cr polyhedra share corners with one another and form isolated groups. All the bonds between cations and anions together form a three-dimensional network.

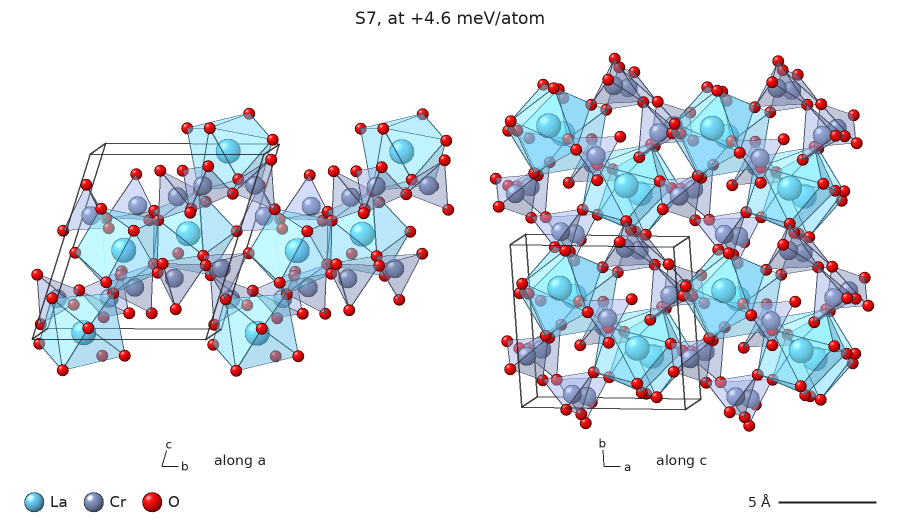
S7, at +4.6 meV/atom, seen along a (left) and along c (right), with its conventional cell outlined. Polyhedra are drawn round La and Cr.

S8, with 50 atoms in the cell that was calculated:
Cc; a 13.081, b 12.407, c 10.582, α 90.0, β 114.4, γ 90.0
La 4a 0.943 0.811 0.885
La 4a 0.935 0.805 0.348
Cr 4a 0.111 0.381 0.703
Cr 4a 0.770 0.621 0.031
Cr 4a 0.105 0.638 0.692
Cr 4a 0.488 0.501 0.122
Cr 4a 0.777 0.638 0.545
O 4a 0.237 0.634 0.722
O 4a 0.644 0.362 0.013
O 4a 0.951 0.873 0.138
O 4a 0.064 0.510 0.722
O 4a 0.078 0.302 0.802
O 4a 0.807 0.297 0.439
O 4a 0.619 0.483 0.710
O 4a 0.080 0.722 0.793
O 4a 0.850 0.669 0.707
O 4a 0.049 0.342 0.543
O 4a 0.031 0.672 0.531
O 4a 0.246 0.383 0.754
O 4a 0.814 0.491 0.011
O 4a 0.453 0.513 0.948
O 4a 0.635 0.374 0.477
O 4a 0.921 0.908 0.672
O 4a 0.804 0.277 0.948
O 4a 0.830 0.656 0.193
La has 8 or 9 O at 2.46–2.74 Å; Cr has 4 O at 1.59–1.76 Å.
Volume 15.64 Å³/atom. Energy +5.7 meV/atom.
By those neighbours, the La polyhedra share corners with one another and form chains; the Cr polyhedra share corners with one another and form isolated groups. All the bonds between cations and anions together form a three-dimensional network.

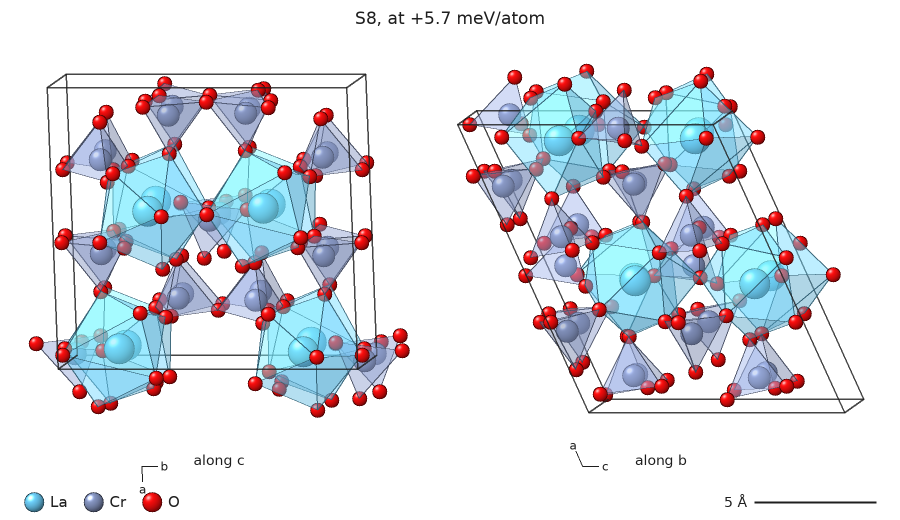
S8, at +5.7 meV/atom, seen along c (left) and along b (right), with its conventional cell outlined. Polyhedra are drawn round La and Cr.

S9, with 25 atoms in the cell that was calculated:
P1; a 5.123, b 9.010, c 9.010, α 88.0, β 73.6, γ 73.6
La 0.178 0.813 0.747
La 0.178 0.428 0.132
Cr 0.494 0.417 0.482
Cr 0.860 0.823 0.401
Cr 0.495 0.163 0.736
Cr 0.860 0.083 0.142
Cr 0.574 0.669 0.988
O 0.297 0.298 0.868
O 0.065 0.963 0.999
O 0.738 0.726 0.817
O 0.651 0.252 0.570
O 0.747 0.475 0.368
O 0.066 0.680 0.281
O 0.596 0.195 0.090
O 0.522 0.798 0.117
O 0.748 0.050 0.793
O 0.037 0.872 0.505
O 0.306 0.373 0.381
O 0.036 0.187 0.190
O 0.738 0.499 0.044
O 0.308 0.062 0.692
O 0.296 0.550 0.616
O 0.597 0.772 0.513
O 0.722 0.984 0.302
O 0.267 0.647 0.966
La has 8 O at 2.48–2.54 Å; Cr has 4 O at 1.59–1.76 Å.
Volume 15.29 Å³/atom. Energy +6.0 meV/atom.
By those neighbours, the La polyhedra share corners with one another and form isolated groups; the Cr polyhedra share corners with one another and form isolated groups. All the bonds between cations and anions together form a three-dimensional network.

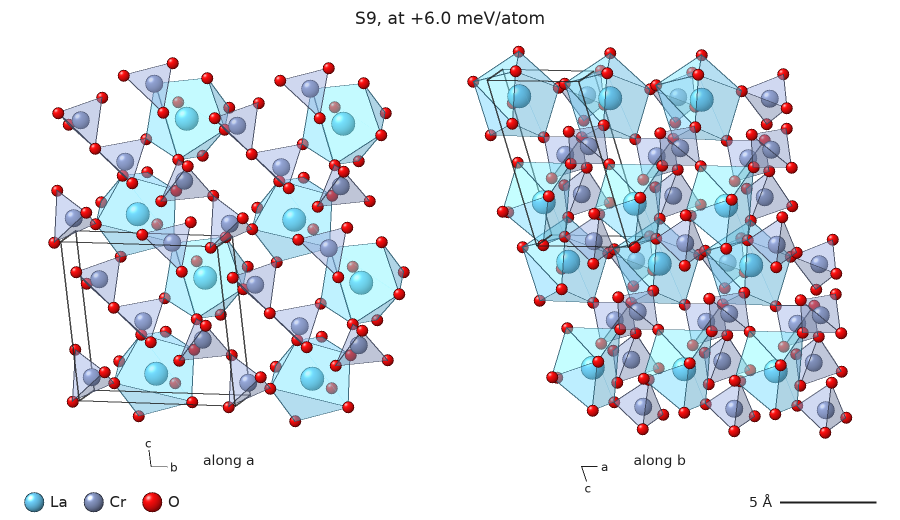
S9, at +6.0 meV/atom, seen along a (left) and along b (right), with its conventional cell outlined. Polyhedra are drawn round La and Cr.

S10, with 50 atoms in the cell that was calculated:
P1; a 8.881, b 9.086, c 10.371, α 73.2, β 71.6, γ 87.8
La 0.217 0.554 0.593
La 0.548 0.219 0.703
La 0.143 0.615 0.184
La 0.610 0.140 0.117
Cr 0.572 0.800 0.942
Cr 0.158 0.934 0.274
Cr 0.801 0.619 0.525
Cr 0.958 0.154 0.786
Cr 0.315 0.358 0.943
Cr 0.597 0.833 0.378
Cr 0.209 0.894 0.765
Cr 0.861 0.554 0.969
Cr 0.892 0.177 0.348
Cr 0.342 0.312 0.404
O 0.663 0.486 0.624
O 0.009 0.327 0.300
O 0.306 0.492 0.022
O 0.933 0.622 0.602
O 0.529 0.766 0.816
O 0.347 0.025 0.735
O 0.826 0.214 0.708
O 0.160 0.246 0.019
O 0.883 0.588 0.373
O 0.171 0.781 0.924
O 0.591 0.990 0.911
O 0.744 0.169 0.491
O 0.480 0.257 0.942
O 0.758 0.723 0.942
O 0.430 0.728 0.092
O 0.105 0.902 0.149
O 0.035 0.985 0.748
O 0.343 0.425 0.768
O 0.746 0.406 0.997
O 0.098 0.288 0.728
O 0.222 0.463 0.386
O 0.918 0.543 0.106
O 0.507 0.989 0.389
O 0.322 0.040 0.208
O 0.823 0.175 0.222
O 0.237 0.156 0.467
O 0.018 0.564 0.833
O 0.186 0.762 0.367
O 0.695 0.868 0.210
O 0.878 0.116 0.956
O 0.419 0.338 0.525
O 0.720 0.801 0.488
O 0.475 0.682 0.431
O 0.260 0.796 0.650
O 0.006 0.013 0.381
O 0.476 0.315 0.253
La has 8 or 9 O at 2.36–2.90 Å; Cr has 4 O at 1.58–1.78 Å.
Volume 15.18 Å³/atom. Energy +6.7 meV/atom.
By those neighbours, the La polyhedra share edges with one another and form isolated groups; the Cr polyhedra share corners with one another and form isolated groups. All the bonds between cations and anions together form a three-dimensional network.

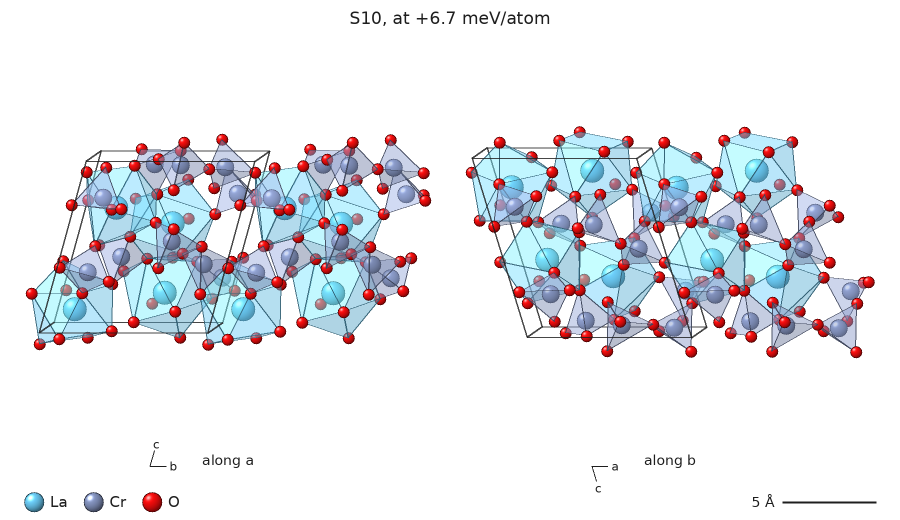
S10, at +6.7 meV/atom, seen along a (left) and along b (right), with its conventional cell outlined. Polyhedra are drawn round La and Cr.

S11, with 25 atoms in the cell that was calculated:
P1; a 6.346, b 6.932, c 8.918, α 76.9, β 82.1, γ 82.7
La 0.823 0.017 0.462
La 0.435 0.281 0.824
Cr 0.002 0.439 0.501
Cr 0.382 0.857 0.621
Cr 0.338 0.330 0.243
Cr 0.947 0.959 0.015
Cr 0.870 0.570 0.908
O 0.334 0.560 0.166
O 0.910 0.023 0.182
O 0.898 0.709 0.047
O 0.073 0.300 0.355
O 0.784 0.346 0.596
O 0.370 0.651 0.751
O 0.186 0.994 0.930
O 0.069 0.397 0.913
O 0.367 0.195 0.113
O 0.523 0.814 0.464
O 0.198 0.394 0.606
O 0.773 0.083 0.903
O 0.865 0.707 0.737
O 0.528 0.264 0.356
O 0.969 0.673 0.425
O 0.526 0.021 0.670
O 0.143 0.964 0.587
O 0.652 0.460 0.954
La has 8 or 9 O at 2.40–2.80 Å (uncounted ones from 2.89); Cr has 4 O at 1.58–1.85 Å.
Volume 15.06 Å³/atom. Energy +6.7 meV/atom.
By those neighbours, the La polyhedra share edges with one another and form isolated groups; the Cr polyhedra share corners with one another and form isolated groups. All the bonds between cations and anions together form a three-dimensional network.

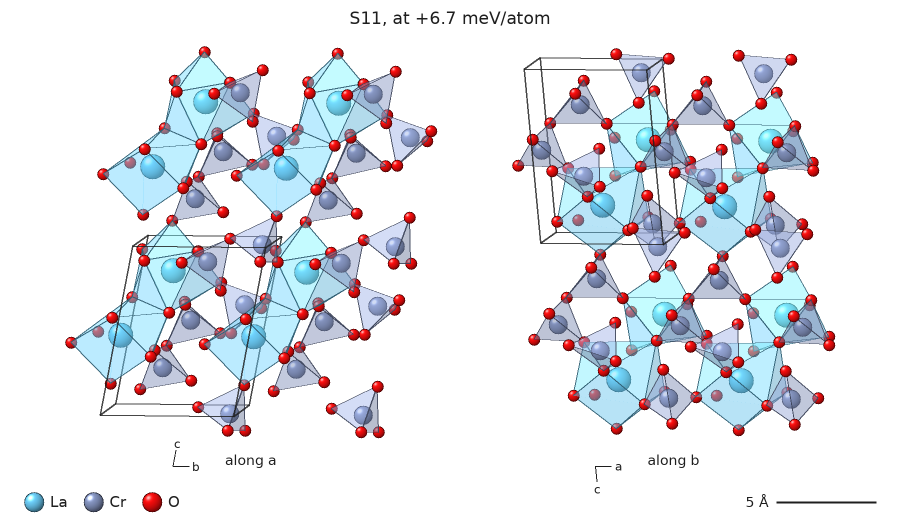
S11, at +6.7 meV/atom, seen along a (left) and along b (right), with its conventional cell outlined. Polyhedra are drawn round La and Cr.

S12, with 50 atoms in the cell that was calculated:
P1; a 8.891, b 9.172, c 10.765, α 69.8, β 68.5, γ 85.4
La 0.827 0.279 0.870
La 0.217 0.872 0.417
La 0.920 0.219 0.301
La 0.290 0.826 0.842
Cr 0.266 0.487 0.737
Cr 0.849 0.611 0.033
Cr 0.554 0.250 0.644
Cr 0.626 0.821 0.473
Cr 0.005 0.990 0.120
Cr 0.207 0.542 0.258
Cr 0.836 0.607 0.612
Cr 0.388 0.279 0.166
Cr 0.571 0.868 0.035
Cr 0.119 0.111 0.594
O 0.430 0.101 0.703
O 0.696 0.012 0.989
O 0.906 0.158 0.092
O 0.446 0.420 0.641
O 0.292 0.545 0.855
O 0.939 0.760 0.589
O 0.507 0.813 0.392
O 0.974 0.108 0.742
O 0.650 0.230 0.749
O 0.947 0.458 0.611
O 0.223 0.636 0.624
O 0.407 0.879 0.161
O 0.226 0.950 0.622
O 0.682 0.271 0.484
O 0.121 0.354 0.813
O 0.834 0.507 0.943
O 0.663 0.693 0.095
O 0.158 0.996 0.974
O 0.394 0.119 0.290
O 0.728 0.987 0.401
O 0.233 0.263 0.533
O 0.384 0.435 0.228
O 0.206 0.638 0.359
O 0.997 0.740 0.931
O 0.527 0.864 0.902
O 0.886 0.845 0.167
O 0.224 0.278 0.133
O 0.884 0.492 0.169
O 0.209 0.657 0.105
O 0.520 0.799 0.638
O 0.064 0.983 0.254
O 0.548 0.303 0.024
O 0.050 0.423 0.340
O 0.692 0.551 0.765
O 0.753 0.662 0.476
O 0.051 0.097 0.469
La has 8 or 9 O at 2.41–2.74 Å; Cr has 4 O at 1.58–1.78 Å.
Volume 15.31 Å³/atom. Energy +6.9 meV/atom.
By those neighbours, the La polyhedra share corners and edges with one another and form isolated groups; the Cr polyhedra share corners with one another and form isolated groups. All the bonds between cations and anions together form a three-dimensional network.

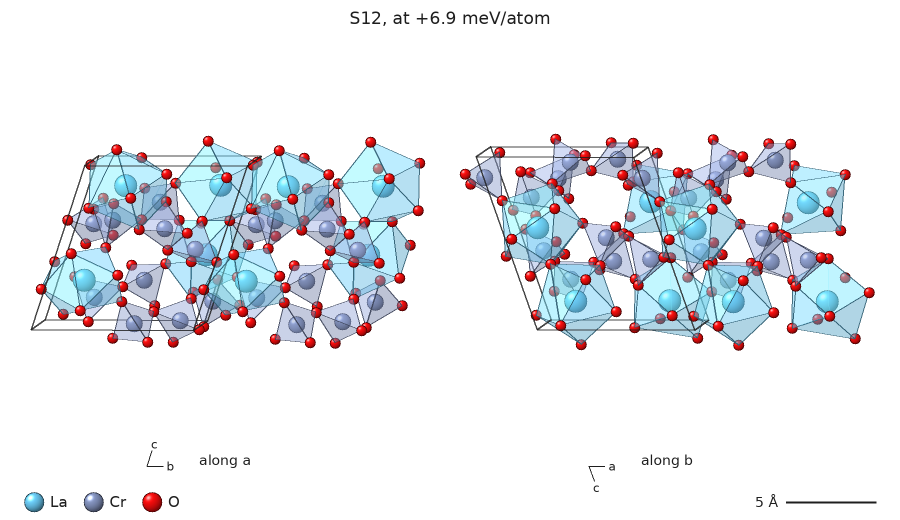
S12, at +6.9 meV/atom, seen along a (left) and along b (right), with its conventional cell outlined. Polyhedra are drawn round La and Cr.

S13, with 50 atoms in the cell that was calculated:
P1; a 8.841, b 9.028, c 10.607, α 73.7, β 70.3, γ 87.7
La 0.773 0.093 0.086
La 0.204 0.718 0.595
La 0.711 0.162 0.659
La 0.088 0.753 0.168
Cr 0.506 0.706 0.233
Cr 0.372 0.166 0.017
Cr 0.666 0.584 0.448
Cr 0.154 0.373 0.447
Cr 0.025 0.013 0.814
Cr 0.473 0.754 0.823
Cr 0.452 0.125 0.433
Cr 0.760 0.495 0.820
Cr 0.129 0.420 0.978
Cr 0.967 0.970 0.380
O 0.815 0.621 0.301
O 0.009 0.274 0.008
O 0.846 0.100 0.835
O 0.538 0.554 0.184
O 0.333 0.769 0.226
O 0.358 0.969 0.442
O 0.165 0.476 0.548
O 0.096 0.112 0.322
O 0.635 0.398 0.520
O 0.625 0.157 0.307
O 0.652 0.837 0.137
O 0.203 0.508 0.812
O 0.058 0.805 0.423
O 0.703 0.669 0.547
O 0.486 0.663 0.416
O 0.483 0.117 0.115
O 0.284 0.340 0.041
O 0.001 0.916 0.980
O 0.914 0.616 0.768
O 0.001 0.249 0.530
O 0.908 0.953 0.248
O 0.574 0.585 0.843
O 0.411 0.781 0.691
O 0.237 0.030 0.058
O 0.040 0.539 0.065
O 0.168 0.141 0.758
O 0.785 0.402 0.706
O 0.482 0.199 0.854
O 0.320 0.735 0.965
O 0.130 0.487 0.308
O 0.058 0.904 0.707
O 0.741 0.372 0.969
O 0.591 0.898 0.802
O 0.481 0.106 0.578
O 0.335 0.284 0.399
O 0.816 0.996 0.512
La has 8 or 9 O at 2.41–2.80 Å; Cr has 4 O at 1.58–1.82 Å.
Volume 15.27 Å³/atom. Energy +7.6 meV/atom.
By those neighbours, the La polyhedra share corners and edges with one another and form isolated groups; the Cr polyhedra share corners with one another and form isolated groups. All the bonds between cations and anions together form a three-dimensional network.

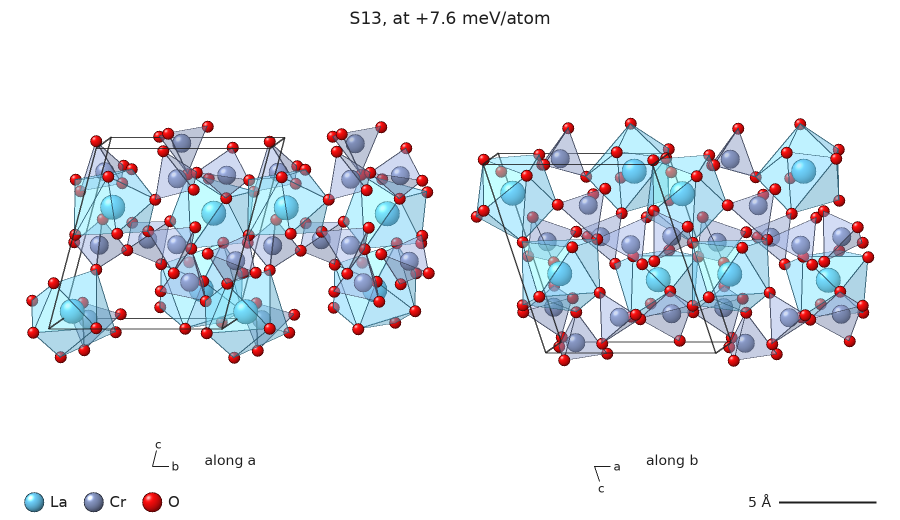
S13, at +7.6 meV/atom, seen along a (left) and along b (right), with its conventional cell outlined. Polyhedra are drawn round La and Cr.

S14, with 50 atoms in the cell that was calculated:
P1; a 9.019, b 9.072, c 10.409, α 71.9, β 72.8, γ 87.7
La 0.425 0.810 0.306
La 0.799 0.434 0.277
La 0.427 0.808 0.776
La 0.815 0.415 0.809
Cr 0.206 0.436 0.514
Cr 0.083 0.816 0.135
Cr 0.405 0.170 0.433
Cr 0.822 0.073 0.143
Cr 0.677 0.678 0.034
Cr 0.171 0.400 0.973
Cr 0.073 0.820 0.638
Cr 0.426 0.142 0.945
Cr 0.825 0.088 0.629
Cr 0.669 0.671 0.545
O 0.539 0.308 0.336
O 0.678 0.962 0.708
O 0.517 0.706 0.986
O 0.376 0.066 0.340
O 0.300 0.450 0.616
O 0.944 0.680 0.735
O 0.861 0.180 0.229
O 0.798 0.821 0.946
O 0.453 0.062 0.567
O 0.187 0.771 0.508
O 0.019 0.454 0.581
O 0.798 0.220 0.493
O 0.759 0.510 0.023
O 0.227 0.249 0.494
O 0.280 0.563 0.357
O 0.187 0.856 0.224
O 0.989 0.991 0.566
O 0.635 0.656 0.210
O 0.559 0.281 0.847
O 0.686 0.944 0.248
O 0.506 0.762 0.528
O 0.381 0.054 0.847
O 0.054 0.374 0.889
O 0.957 0.673 0.234
O 0.854 0.168 0.739
O 0.818 0.787 0.464
O 0.485 0.017 0.066
O 0.194 0.773 0.001
O 0.073 0.442 0.114
O 0.762 0.182 0.015
O 0.692 0.518 0.488
O 0.262 0.226 0.029
O 0.301 0.537 0.871
O 0.174 0.855 0.732
O 0.988 0.985 0.071
O 0.646 0.620 0.721
La has 8 or 9 O at 2.45–2.65 Å; Cr has 4 O at 1.59–1.78 Å.
Volume 15.44 Å³/atom. Energy +8.2 meV/atom.
By those neighbours, the La polyhedra share corners with one another and form chains; the Cr polyhedra share corners with one another and form isolated groups. All the bonds between cations and anions together form a three-dimensional network.

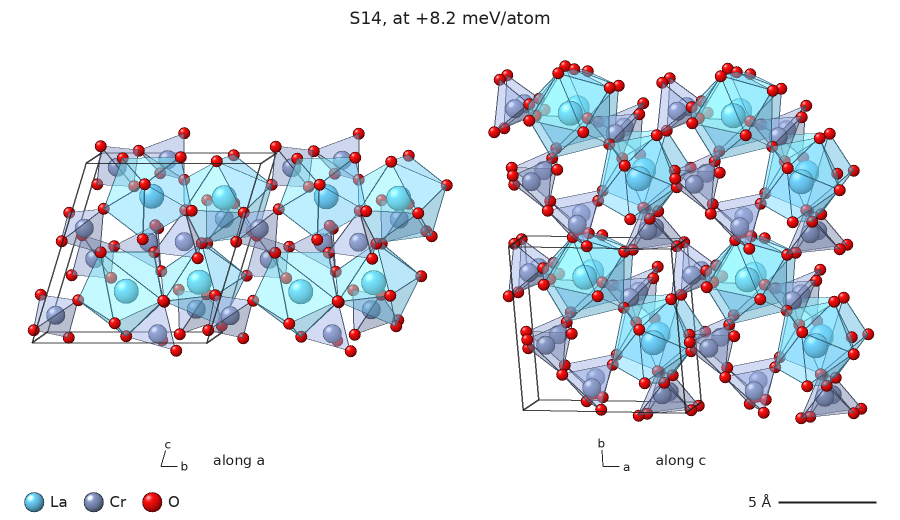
S14, at +8.2 meV/atom, seen along a (left) and along c (right), with its conventional cell outlined. Polyhedra are drawn round La and Cr.

S15, with 25 atoms in the cell that was calculated:
P1; a 5.026, b 6.507, c 11.330, α 90.4, β 99.3, γ 108.9
La 0.387 0.878 0.675
La 0.316 0.099 0.329
Cr 0.625 0.435 0.875
Cr 0.753 0.718 0.424
Cr 0.106 0.538 0.145
Cr 0.202 0.060 0.977
Cr 0.960 0.265 0.587
O 0.065 0.735 0.221
O 0.422 0.607 0.120
O 0.062 0.505 0.659
O 0.675 0.901 0.338
O 0.670 0.246 0.796
O 0.603 0.165 0.542
O 0.295 0.326 0.913
O 0.874 0.991 0.986
O 0.112 0.284 0.470
O 0.041 0.083 0.674
O 0.263 0.893 0.885
O 0.872 0.499 0.001
O 0.633 0.643 0.799
O 0.607 0.700 0.543
O 0.112 0.816 0.468
O 0.644 0.478 0.353
O 0.396 0.090 0.110
O 0.035 0.314 0.216
La has 8 O at 2.44–2.60 Å; Cr has 4 O at 1.58–1.83 Å.
Volume 13.81 Å³/atom. Energy +8.3 meV/atom.
By those neighbours, the La polyhedra share edges with one another and form isolated groups; the Cr polyhedra share corners with one another and form isolated groups. All the bonds between cations and anions together form a three-dimensional network.

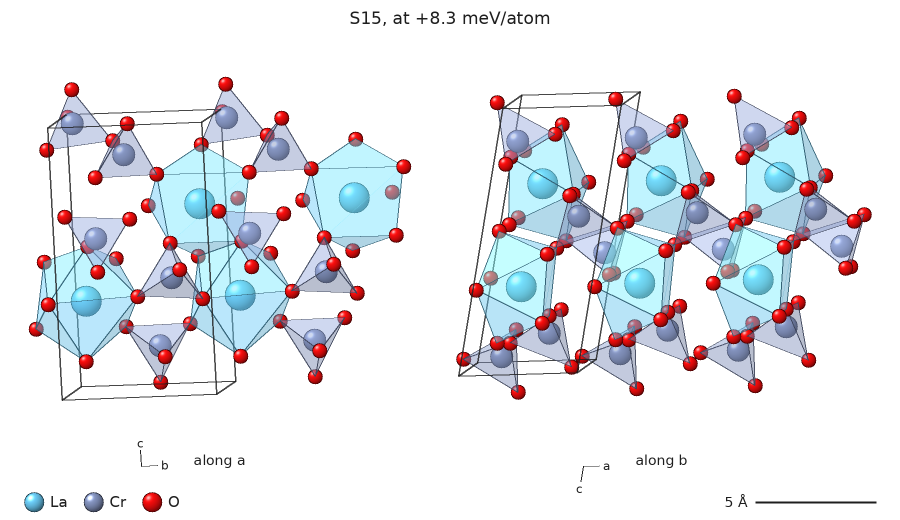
S15, at +8.3 meV/atom, seen along a (left) and along b (right), with its conventional cell outlined. Polyhedra are drawn round La and Cr.

S16, with 50 atoms in the cell that was calculated:
P1; a 8.994, b 9.094, c 10.336, α 71.9, β 73.9, γ 81.9
La 0.202 0.433 0.180
La 0.577 0.814 0.011
La 0.182 0.417 0.707
La 0.568 0.805 0.491
Cr 0.583 0.162 0.144
Cr 0.185 0.079 0.048
Cr 0.834 0.411 0.056
Cr 0.914 0.816 0.669
Cr 0.320 0.680 0.874
Cr 0.577 0.150 0.645
Cr 0.166 0.081 0.543
Cr 0.779 0.419 0.625
Cr 0.927 0.820 0.171
Cr 0.330 0.667 0.379
O 0.700 0.546 0.022
O 0.044 0.676 0.699
O 0.246 0.512 0.897
O 0.948 0.385 0.913
O 0.637 0.067 0.028
O 0.310 0.953 0.551
O 0.811 0.845 0.816
O 0.192 0.818 0.850
O 0.932 0.453 0.149
O 0.197 0.211 0.391
O 0.513 0.047 0.296
O 0.821 0.773 0.089
O 0.480 0.721 0.748
O 0.745 0.239 0.158
O 0.455 0.303 0.102
O 0.138 0.188 0.153
O 0.999 0.989 0.562
O 0.361 0.658 0.031
O 0.705 0.548 0.505
O 0.049 0.676 0.215
O 0.292 0.507 0.353
O 0.689 0.435 0.776
O 0.606 0.054 0.531
O 0.326 0.956 0.086
O 0.816 0.864 0.308
O 0.190 0.793 0.362
O 0.965 0.437 0.597
O 0.241 0.187 0.889
O 0.529 0.032 0.802
O 0.802 0.774 0.590
O 0.498 0.742 0.276
O 0.752 0.231 0.621
O 0.443 0.288 0.621
O 0.141 0.165 0.666
O 0.023 0.986 0.059
O 0.350 0.626 0.545
La has 8 or 9 O at 2.45–2.72 Å; Cr has 4 O at 1.58–1.78 Å.
Volume 15.41 Å³/atom. Energy +8.4 meV/atom.
By those neighbours, the La polyhedra share corners with one another and form chains; the Cr polyhedra share corners with one another and form isolated groups. All the bonds between cations and anions together form a three-dimensional network.

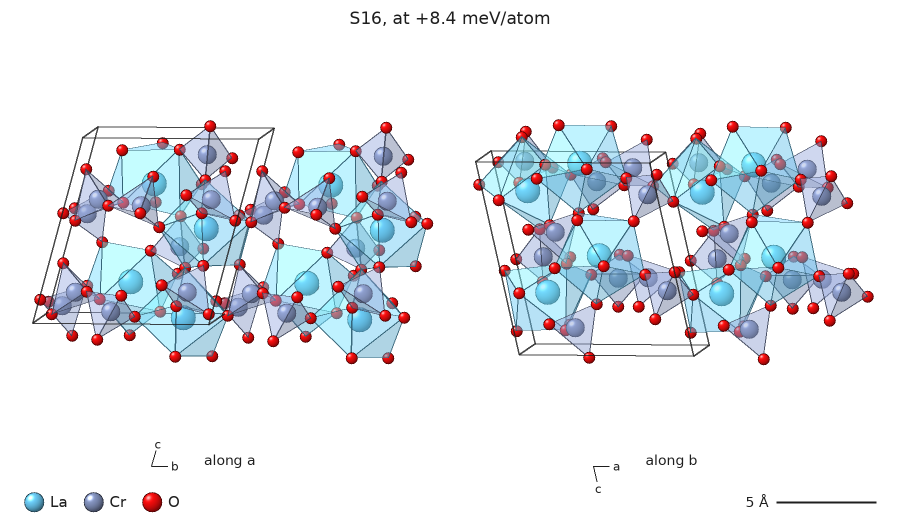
S16, at +8.4 meV/atom, seen along a (left) and along b (right), with its conventional cell outlined. Polyhedra are drawn round La and Cr.

S17, with 50 atoms in the cell that was calculated:
P1; a 8.826, b 9.085, c 10.753, α 72.0, β 68.9, γ 86.2
La 0.766 0.072 0.092
La 0.205 0.705 0.598
La 0.718 0.147 0.660
La 0.091 0.743 0.184
Cr 0.546 0.742 0.188
Cr 0.367 0.159 0.013
Cr 0.659 0.529 0.401
Cr 0.153 0.363 0.459
Cr 0.021 0.983 0.831
Cr 0.462 0.745 0.821
Cr 0.449 0.120 0.440
Cr 0.749 0.485 0.797
Cr 0.103 0.413 0.001
Cr 0.979 0.971 0.377
O 0.812 0.641 0.371
O 0.024 0.527 0.094
O 0.855 0.088 0.835
O 0.633 0.562 0.239
O 0.353 0.714 0.224
O 0.339 0.973 0.460
O 0.157 0.466 0.557
O 0.095 0.122 0.319
O 0.492 0.566 0.512
O 0.619 0.142 0.308
O 0.643 0.833 0.027
O 0.978 0.269 0.041
O 0.086 0.811 0.410
O 0.705 0.350 0.451
O 0.576 0.847 0.276
O 0.482 0.114 0.105
O 0.273 0.330 0.039
O 0.979 0.892 0.005
O 0.903 0.607 0.739
O 0.014 0.224 0.549
O 0.917 0.955 0.250
O 0.563 0.574 0.849
O 0.408 0.767 0.687
O 0.239 0.016 0.060
O 0.163 0.507 0.834
O 0.177 0.096 0.775
O 0.757 0.411 0.676
O 0.477 0.194 0.847
O 0.303 0.732 0.960
O 0.114 0.471 0.325
O 0.048 0.866 0.736
O 0.748 0.348 0.936
O 0.581 0.889 0.791
O 0.486 0.099 0.580
O 0.346 0.292 0.401
O 0.826 0.978 0.518
La has 8 or 9 O at 2.41–2.86 Å; Cr has 4 O at 1.58–1.77 Å.
Volume 15.28 Å³/atom. Energy +8.5 meV/atom.
By those neighbours, the La polyhedra share corners and edges with one another and form isolated groups; the Cr polyhedra share corners with one another and form isolated groups. All the bonds between cations and anions together form a three-dimensional network.

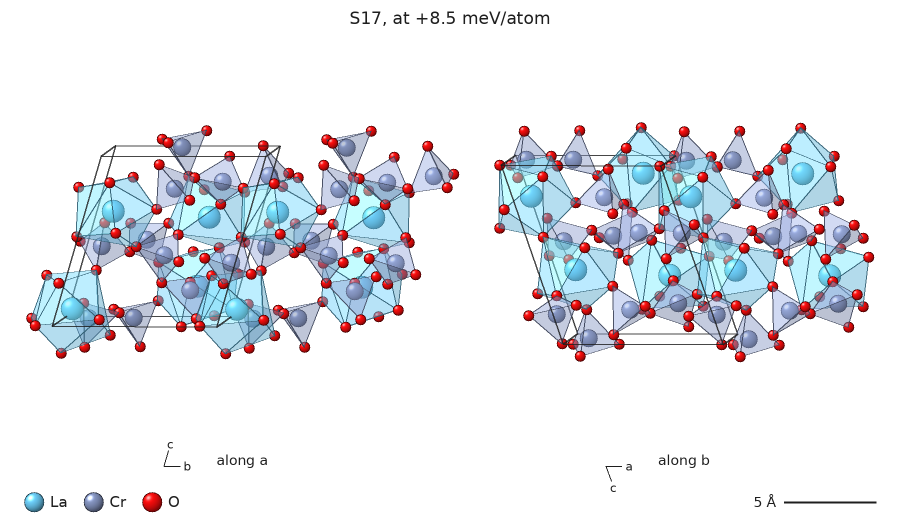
S17, at +8.5 meV/atom, seen along a (left) and along b (right), with its conventional cell outlined. Polyhedra are drawn round La and Cr.

S18, with 50 atoms in the cell that was calculated:
P1; a 9.001, b 9.087, c 10.419, α 72.4, β 71.7, γ 88.3
La 0.209 0.582 0.681
La 0.569 0.200 0.725
La 0.194 0.569 0.226
La 0.583 0.181 0.191
Cr 0.551 0.795 0.510
Cr 0.183 0.914 0.880
Cr 0.832 0.590 0.561
Cr 0.932 0.181 0.851
Cr 0.326 0.329 0.964
Cr 0.606 0.827 0.033
Cr 0.174 0.927 0.378
Cr 0.862 0.570 0.045
Cr 0.908 0.174 0.368
Cr 0.323 0.324 0.460
O 0.696 0.458 0.674
O 0.041 0.316 0.293
O 0.957 0.605 0.142
O 0.952 0.626 0.638
O 0.479 0.681 0.449
O 0.313 0.054 0.266
O 0.833 0.148 0.756
O 0.174 0.212 0.047
O 0.227 0.484 0.473
O 0.222 0.845 0.518
O 0.546 0.978 0.424
O 0.771 0.203 0.501
O 0.488 0.237 0.979
O 0.749 0.762 0.496
O 0.446 0.751 0.676
O 0.148 0.794 0.804
O 0.995 0.007 0.435
O 0.355 0.376 0.787
O 0.719 0.439 0.143
O 0.068 0.317 0.755
O 0.381 0.347 0.283
O 0.927 0.532 0.429
O 0.632 0.936 0.124
O 0.328 0.040 0.773
O 0.832 0.150 0.253
O 0.207 0.172 0.541
O 0.980 0.515 0.918
O 0.222 0.821 0.022
O 0.562 0.932 0.895
O 0.815 0.236 0.978
O 0.472 0.309 0.521
O 0.779 0.740 0.970
O 0.468 0.693 0.134
O 0.147 0.798 0.308
O 0.011 0.012 0.928
O 0.303 0.485 0.014
La has 8 or 9 O at 2.44–2.77 Å; Cr has 4 O at 1.59–1.77 Å.
Volume 15.38 Å³/atom. Energy +8.7 meV/atom.
By those neighbours, the La polyhedra share corners with one another and form chains; the Cr polyhedra share corners with one another and form isolated groups. All the bonds between cations and anions together form a three-dimensional network.

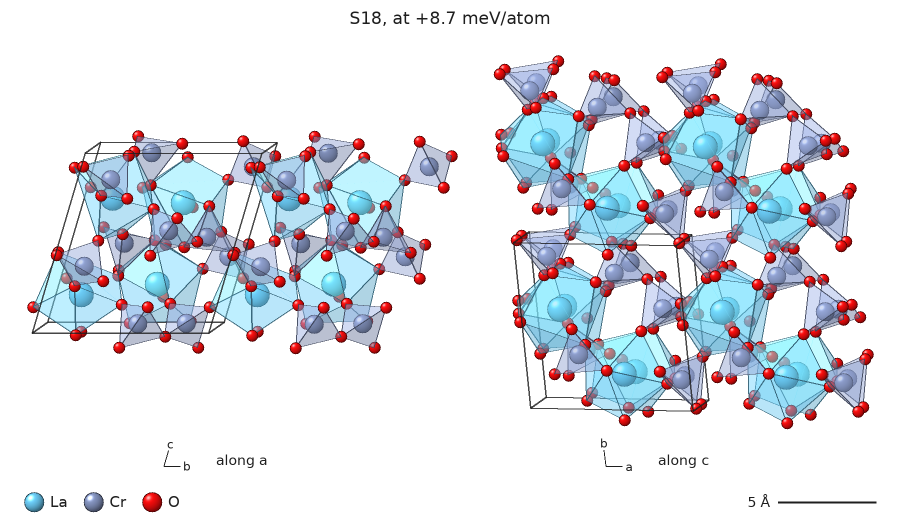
S18, at +8.7 meV/atom, seen along a (left) and along c (right), with its conventional cell outlined. Polyhedra are drawn round La and Cr.

S19, with 50 atoms in the cell that was calculated:
P1; a 8.904, b 9.136, c 10.576, α 71.4, β 72.2, γ 88.0
La 0.319 0.687 0.022
La 0.706 0.314 0.989
La 0.326 0.715 0.469
La 0.687 0.321 0.538
Cr 0.016 0.297 0.197
Cr 0.986 0.700 0.838
Cr 0.295 0.062 0.124
Cr 0.729 0.956 0.844
Cr 0.554 0.555 0.717
Cr 0.071 0.304 0.678
Cr 0.957 0.725 0.351
Cr 0.306 0.030 0.654
Cr 0.665 0.930 0.313
Cr 0.448 0.449 0.266
O 0.433 0.201 0.051
O 0.541 0.892 0.470
O 0.510 0.547 0.575
O 0.308 0.965 0.018
O 0.909 0.356 0.095
O 0.838 0.572 0.410
O 0.741 0.065 0.935
O 0.666 0.705 0.679
O 0.316 0.949 0.270
O 0.080 0.734 0.201
O 0.901 0.248 0.360
O 0.666 0.112 0.219
O 0.654 0.393 0.758
O 0.108 0.136 0.160
O 0.148 0.433 0.164
O 0.059 0.684 0.964
O 0.606 0.814 0.249
O 0.395 0.552 0.848
O 0.457 0.157 0.571
O 0.596 0.814 0.939
O 0.347 0.608 0.275
O 0.253 0.965 0.548
O 0.949 0.293 0.595
O 0.832 0.581 0.890
O 0.855 0.895 0.327
O 0.596 0.436 0.331
O 0.341 0.888 0.777
O 0.122 0.674 0.707
O 0.977 0.340 0.821
O 0.683 0.057 0.706
O 0.510 0.475 0.092
O 0.150 0.126 0.735
O 0.211 0.438 0.579
O 0.051 0.721 0.460
O 0.914 0.886 0.787
O 0.334 0.296 0.347
La has 8 or 9 O at 2.44–2.77 Å; Cr has 4 O at 1.59–1.77 Å.
Volume 15.48 Å³/atom. Energy +9.2 meV/atom.
By those neighbours, the La polyhedra share corners with one another and form chains; the Cr polyhedra share corners with one another and form isolated groups. All the bonds between cations and anions together form a three-dimensional network.

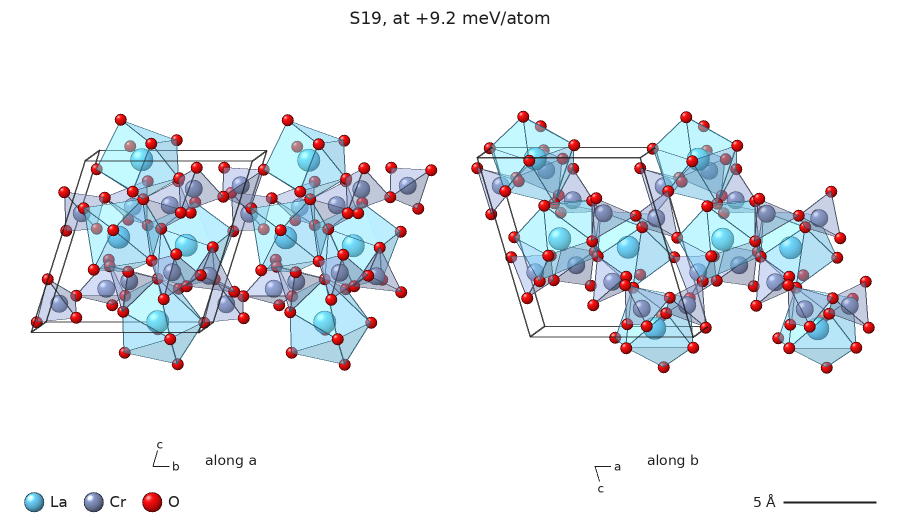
S19, at +9.2 meV/atom, seen along a (left) and along b (right), with its conventional cell outlined. Polyhedra are drawn round La and Cr.

S20, with 50 atoms in the cell that was calculated:
P1; a 9.004, b 9.150, c 10.621, α 70.1, β 67.3, γ 84.4
La 0.722 0.128 0.120
La 0.140 0.742 0.617
La 0.741 0.122 0.700
La 0.097 0.746 0.190
Cr 0.503 0.716 0.252
Cr 0.378 0.160 0.943
Cr 0.683 0.495 0.427
Cr 0.159 0.377 0.506
Cr 0.000 0.973 0.856
Cr 0.438 0.760 0.801
Cr 0.404 0.143 0.394
Cr 0.717 0.502 0.808
Cr 0.104 0.417 0.011
Cr 0.971 0.995 0.362
O 0.838 0.614 0.368
O 0.963 0.290 0.057
O 0.873 0.119 0.878
O 0.604 0.543 0.286
O 0.406 0.721 0.151
O 0.262 0.009 0.477
O 0.131 0.463 0.623
O 0.904 0.975 0.240
O 0.544 0.528 0.561
O 0.577 0.075 0.396
O 0.377 0.722 0.408
O 0.118 0.552 0.859
O 0.084 0.835 0.391
O 0.729 0.312 0.473
O 0.630 0.865 0.178
O 0.548 0.121 0.971
O 0.291 0.325 0.985
O 0.967 0.840 0.014
O 0.856 0.640 0.727
O 0.020 0.245 0.562
O 0.829 0.994 0.515
O 0.530 0.580 0.823
O 0.380 0.794 0.667
O 0.250 0.013 0.037
O 0.065 0.496 0.134
O 0.183 0.033 0.780
O 0.749 0.388 0.714
O 0.434 0.190 0.772
O 0.282 0.740 0.948
O 0.163 0.504 0.355
O 0.951 0.908 0.745
O 0.712 0.405 0.969
O 0.562 0.893 0.777
O 0.437 0.211 0.223
O 0.348 0.290 0.475
O 0.079 0.150 0.294
La has 8 or 9 O at 2.42–2.72 Å; Cr has 4 O at 1.58–1.80 Å.
Volume 15.16 Å³/atom. Energy +9.4 meV/atom.
By those neighbours, the La polyhedra share corners and edges with one another and form chains; the Cr polyhedra share corners with one another and form isolated groups. All the bonds between cations and anions together form a three-dimensional network.

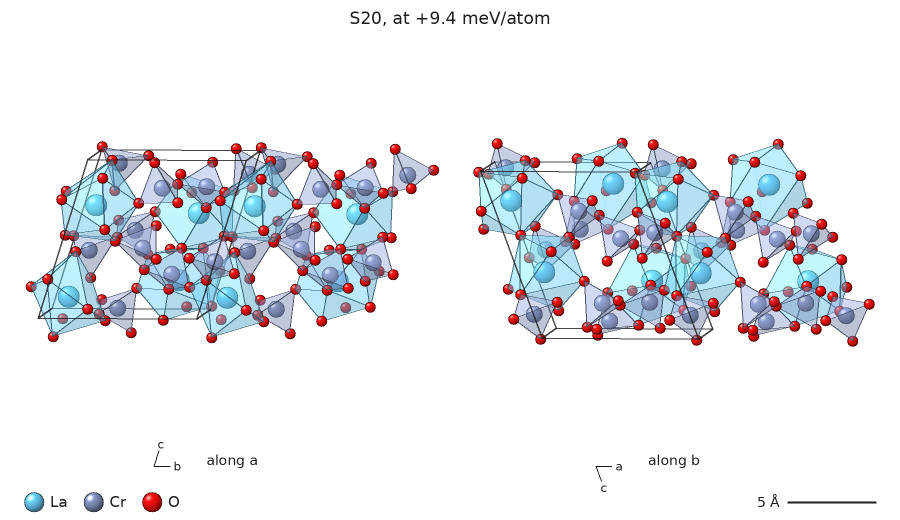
S20, at +9.4 meV/atom, seen along a (left) and along b (right), with its conventional cell outlined. Polyhedra are drawn round La and Cr.

S21, with 50 atoms in the cell that was calculated:
P1; a 6.842, b 9.666, c 11.221, α 95.5, β 97.3, γ 105.5
La 0.343 0.243 0.315
La 0.789 0.887 0.676
La 0.849 0.735 0.330
La 0.251 0.367 0.666
Cr 0.470 0.882 0.120
Cr 0.243 0.981 0.565
Cr 0.648 0.206 0.856
Cr 0.923 0.949 0.054
Cr 0.369 0.642 0.424
Cr 0.950 0.415 0.118
Cr 0.743 0.474 0.571
Cr 0.283 0.747 0.839
Cr 0.344 0.424 0.011
Cr 0.852 0.137 0.413
O 0.573 0.323 0.780
O 0.454 0.090 0.885
O 0.686 0.211 0.345
O 0.189 0.103 0.659
O 0.533 0.759 0.190
O 0.600 0.768 0.465
O 0.681 0.986 0.074
O 0.102 0.093 0.114
O 0.780 0.077 0.535
O 0.878 0.001 0.323
O 0.421 0.338 0.117
O 0.283 0.803 0.997
O 0.385 0.982 0.208
O 0.298 0.044 0.440
O 0.504 0.356 0.529
O 0.436 0.930 0.624
O 0.917 0.917 0.910
O 0.789 0.127 0.783
O 0.132 0.821 0.764
O 0.197 0.573 0.806
O 0.199 0.709 0.351
O 0.724 0.609 0.665
O 0.027 0.327 0.219
O 0.088 0.259 0.452
O 0.163 0.514 0.068
O 0.532 0.545 0.980
O 0.289 0.580 0.544
O 0.412 0.513 0.333
O 0.935 0.812 0.123
O 0.798 0.298 0.001
O 0.836 0.523 0.177
O 0.822 0.532 0.449
O 0.020 0.845 0.531
O 0.901 0.391 0.633
O 0.222 0.315 0.888
O 0.513 0.797 0.807
La has 8 or 9 O at 2.41–2.78 Å; Cr has 4 O at 1.58–1.83 Å.
Volume 14.05 Å³/atom. Energy +9.5 meV/atom.

S22, with 50 atoms in the cell that was calculated:
P1; a 6.836, b 9.652, c 11.493, α 104.3, β 93.8, γ 105.5
La 0.303 0.414 0.330
La 0.047 0.946 0.673
La 0.824 0.927 0.317
La 0.589 0.472 0.672
Cr 0.111 0.646 0.122
Cr 0.541 0.805 0.564
Cr 0.277 0.719 0.857
Cr 0.662 0.588 0.017
Cr 0.845 0.568 0.413
Cr 0.588 0.175 0.121
Cr 0.043 0.307 0.576
Cr 0.635 0.173 0.841
Cr 0.102 0.073 0.050
Cr 0.349 0.069 0.425
O 0.318 0.565 0.783
O 0.483 0.852 0.884
O 0.135 0.966 0.463
O 0.647 0.732 0.659
O 0.091 0.789 0.221
O 0.988 0.687 0.533
O 0.869 0.525 0.074
O 0.951 0.961 0.110
O 0.974 0.461 0.340
O 0.765 0.659 0.327
O 0.126 0.246 0.118
O 0.201 0.701 0.002
O 0.252 0.565 0.180
O 0.414 0.677 0.443
O 0.263 0.410 0.538
O 0.382 0.889 0.624
O 0.037 0.032 0.906
O 0.389 0.106 0.808
O 0.749 0.064 0.764
O 0.705 0.334 0.812
O 0.635 0.463 0.456
O 0.107 0.218 0.669
O 0.555 0.331 0.189
O 0.485 0.193 0.545
O 0.354 0.046 0.075
O 0.458 0.452 0.986
O 0.485 0.965 0.356
O 0.265 0.151 0.329
O 0.637 0.728 0.122
O 0.714 0.192 0.999
O 0.719 0.120 0.211
O 0.912 0.189 0.450
O 0.746 0.918 0.525
O 0.913 0.419 0.636
O 0.724 0.635 0.894
O 0.097 0.757 0.781
La has 8 to 10 O at 2.41–2.92 Å; Cr has 4 O at 1.58–1.83 Å.
Volume 14.02 Å³/atom. Energy +9.7 meV/atom.

The lowest state's formation energy from the elements is -2.073 eV per atom. It lies at -13.1 meV/atom against the lowest mixture of the competing phases that were tried. At 0 K in this potential, La2Cr5O18 is stable against decomposition into CrO2, La2Cr3O12 and O2. In this potential, at 100 and 200 K La2Cr5O18 would not split into CrO2, La2Cr3O12 and O2 gas; at 300 K it is within 5 meV/atom of CrO2, La2Cr3O12 and O2 gas, which is taken as too close to call; at 450 K it is unstable, and would split into CrO2, La2Cr3O12 and O2 gas; at 600 and 750 K it is unstable, and would split into Cr2O3, La2Cr3O12 and O2 gas; at 900 K it is unstable, and would split into Cr2O3, LaCrO4 and O2 gas.
